# The vibrations of Rb3Li2Tl2Ag2Sb9O27

The nominal charges in Rb3Li2Tl2Ag2Sb9O27 are Rb +1, Li +1, Tl +1, Ag +1, Sb +5 and O -2. These are the harmonic vibrations of its low states, in a learned interatomic potential.

## S1, at 0.0 meV/atom

Harmonic phonons, in a supercell of 90 atoms: the mean frequency is 10.71 THz and the highest 26.57 THz.
This small supercell only interpolates most wave vectors, so imaginary modes in it are weak evidence of instability. They came out at q = (0, 0.5, 0.5), 0.60i THz (its cell is too large to follow); q = (0, 0.5, 0), 0.56i THz (its cell is too large to follow).
The zero-point energy is 66.4 meV/atom. The vibrational free energy is 32.6 meV/atom at 300 K and -190.4 at 900 K, with entropies of 2.64 and 5.57 k per atom.

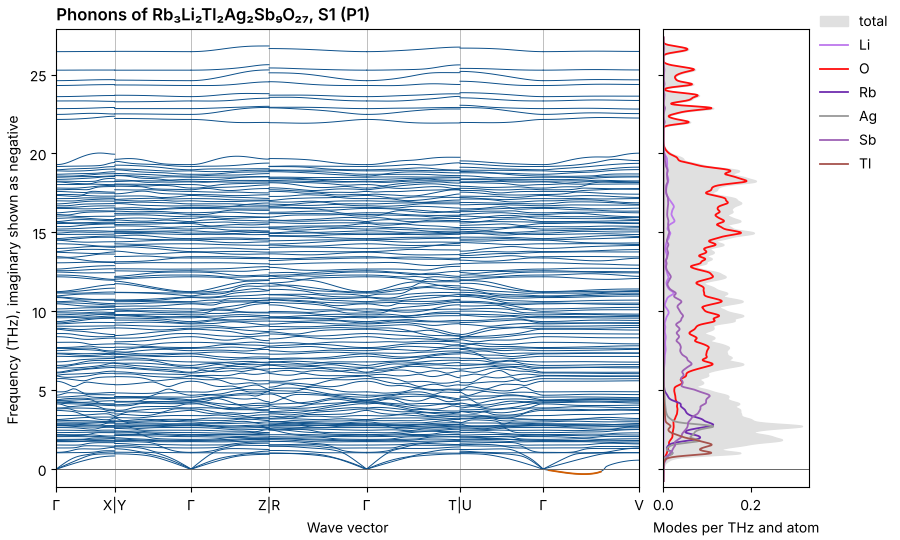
The phonon dispersion of S1, the lowest state, and its density of states by element, from finite displacements in a supercell of 360 atoms in the learned potential, with no splitting of longitudinal and transverse optical modes at Γ. A branch dips to 0.32i THz, but only where it is interpolated: at the wave vectors that the supercell holds, none is imaginary. The search's smaller supercell had given 0.60i THz at q = (0, 0.5, 0.5), which this one doesn't bear out. The top tenth of the frequency range, which ends near 26.8 THz, is 96% O by kinetic energy, and the lowest 15% of the modes are 28% Tl, 25% Ag, 22% Rb and 16% Sb.

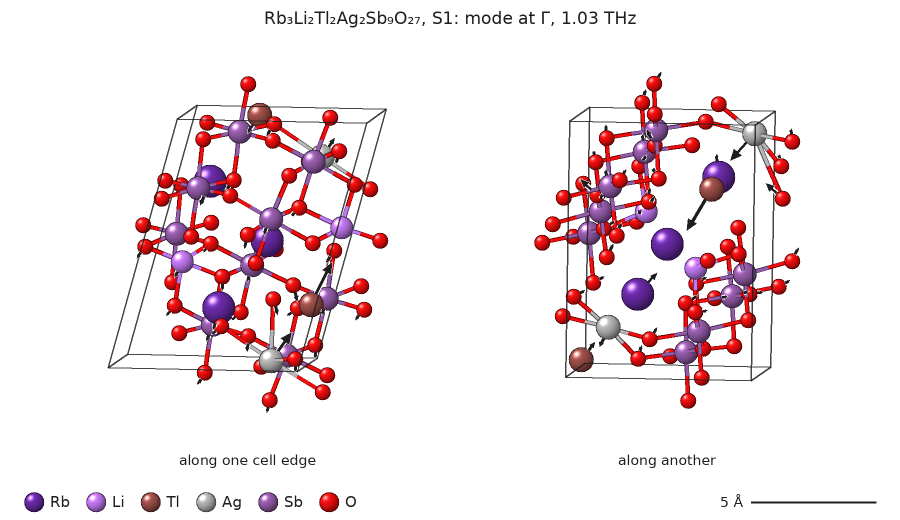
The lowest optical mode at Γ, in S1: 1.03 THz (34 cm⁻¹). By kinetic energy it is 66% Tl and 18% Ag. The arrows give the atoms' displacements, much enlarged and seen along two edges of the cell. Those under 15% of the largest are left out.

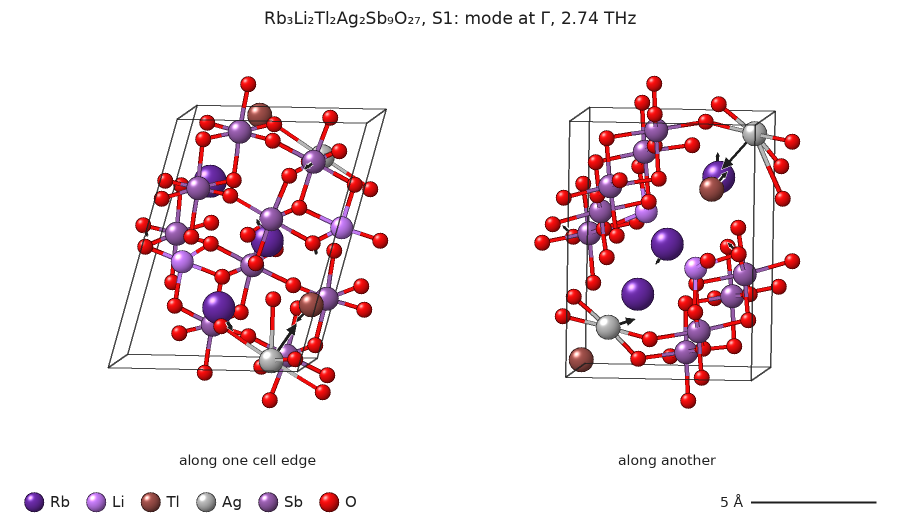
The mode at Γ in which Ag carries most of the motion, in S1: 2.74 THz (91 cm⁻¹). By kinetic energy it is 72% Ag and 13% Tl. The arrows give the atoms' displacements, much enlarged and seen along two edges of the cell. Those under 15% of the largest are left out.

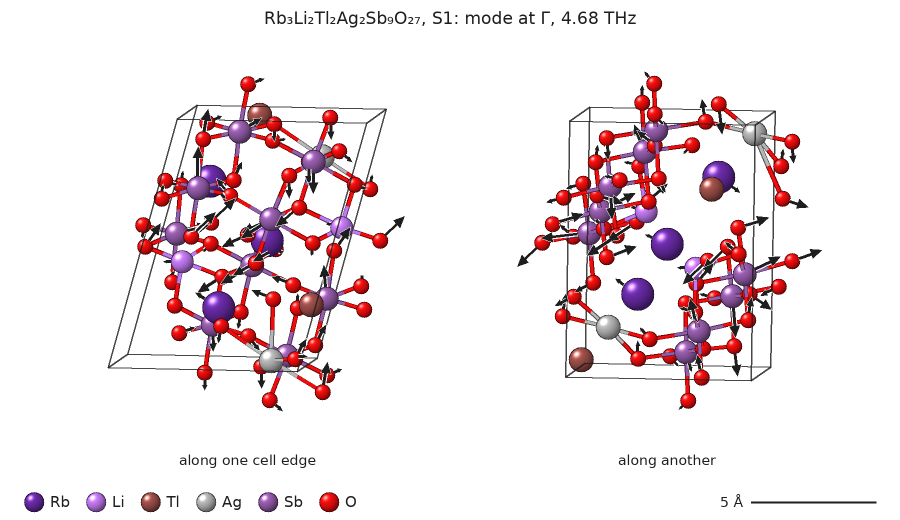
The mode at Γ in which Sb carries most of the motion, in S1: 4.68 THz (156 cm⁻¹). By kinetic energy it is 80% Sb and 15% O. The arrows give the atoms' displacements, much enlarged and seen along two edges of the cell. Those under 15% of the largest are left out.

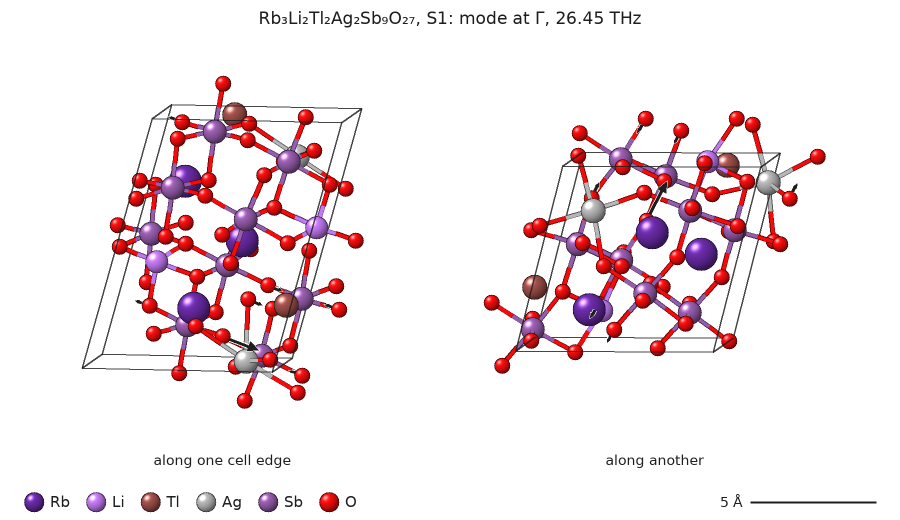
The highest mode at Γ, in S1: 26.45 THz (882 cm⁻¹). By kinetic energy it is 98% O. The arrows give the atoms' displacements, much enlarged and seen along two edges of the cell. Those under 15% of the largest are left out.

## S3, at +0.7 meV/atom

Harmonic phonons, in a supercell of 90 atoms: the mean frequency is 10.80 THz and the highest 24.91 THz.
This small supercell only interpolates most wave vectors, so imaginary modes in it are weak evidence of instability. They came out at q = (0, 0.5, 0), 0.81i THz (its cell is too large to follow); q = (0.5, 0, 0.5), 0.61i THz (its cell is too large to follow).
The zero-point energy is 67.0 meV/atom. The vibrational free energy is 33.1 meV/atom at 300 K and -189.4 at 900 K, with entropies of 2.63 and 5.55 k per atom.

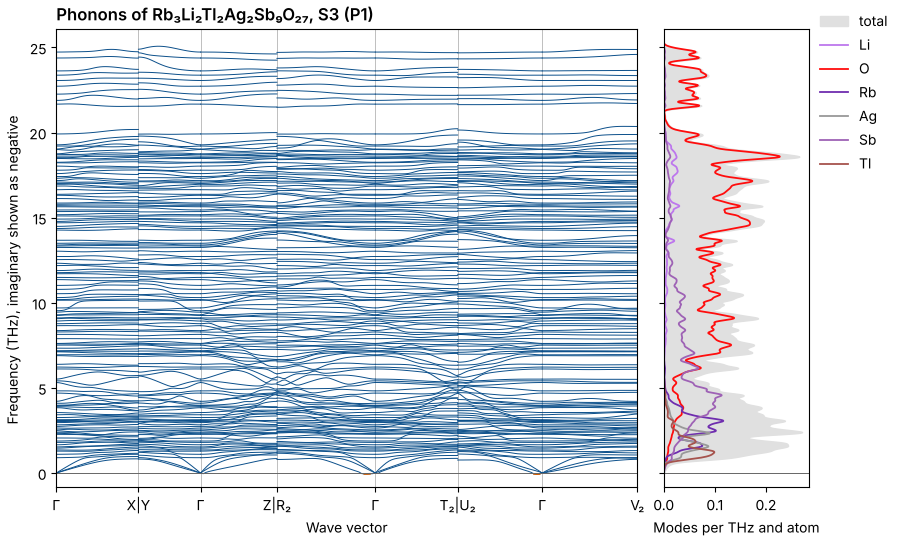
The phonon dispersion of S3, at +0.7 meV/atom, and its density of states by element, from finite displacements in a supercell of 720 atoms in the learned potential, with no splitting of longitudinal and transverse optical modes at Γ. No branch is imaginary by more than 0.1i THz. The search's smaller supercell had given 0.81i THz at q = (0, 0.5, 0), which this one doesn't bear out. The top tenth of the frequency range, which ends near 25.1 THz, is 95% O by kinetic energy, and the lowest 15% of the modes are 26% Tl, 26% Rb, 25% Ag and 16% Sb.

## S6, at +1.2 meV/atom

Harmonic phonons, in a supercell of 90 atoms: the mean frequency is 10.79 THz and the highest 24.88 THz.
This small supercell only interpolates most wave vectors, so imaginary modes in it are weak evidence of instability. They came out at q = (0, 0.5, 0), 0.48i THz (its cell is too large to follow).
The zero-point energy is 66.9 meV/atom. The vibrational free energy is 33.0 meV/atom at 300 K and -189.4 at 900 K, with entropies of 2.63 and 5.55 k per atom.

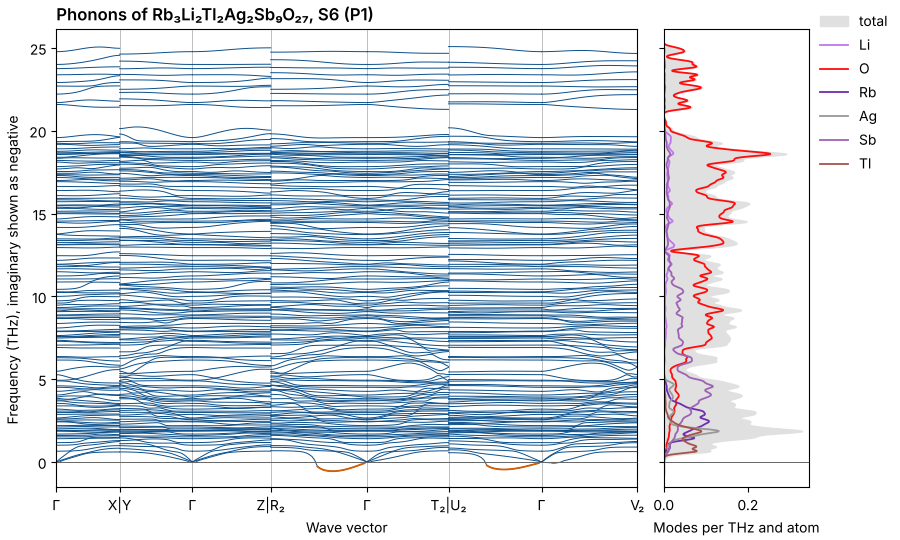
The phonon dispersion of S6, at +1.2 meV/atom, and its density of states by element, from finite displacements in a supercell of 360 atoms in the learned potential, with no splitting of longitudinal and transverse optical modes at Γ. A branch dips to 0.56i THz, but only where it is interpolated: at the wave vectors that the supercell holds, none is imaginary. The search's smaller supercell had given 0.48i THz at q = (0, 0.5, 0), which this one doesn't bear out. The top tenth of the frequency range, which ends near 25.1 THz, is 96% O by kinetic energy, and the lowest 15% of the modes are 30% Rb, 28% Tl, 20% Ag and 15% Sb.
